# The electronic structure of GdHoScSnBr11, state by state (part 1 of 2)

The nominal charges in GdHoScSnBr11 are Gd +3, Ho +3, Sc +3, Sn +2 and Br -1. A search with a learned interatomic potential found its low states, of which a few were chosen to stand for the rest. The states were relaxed in DFT (VASP 6.6.1, r²SCAN+rVV10, PAW, a cutoff of 600 eV, no spin-orbit coupling and no U), keeping their symmetry. They were picked by the potential's energies, as the lowest states of the close polymorphs and of some unlike ones, with samples of the orderings, so some low states are left out. The relaxations used a coarser k-mesh than the final energies and bands. Spins started parallel, so other magnetic orders weren't tried here. The 4f electrons of Ho were held in the core. A structure is given by its space group, its conventional cell in Å and degrees, and one atom of each site, with its Wyckoff position and fractional coordinates. Wave vectors and meshes refer to the primitive cell that was calculated, which isn't always the one printed. An atom's neighbours are those within 1.2 times the distance of its nearest, with each distance scaled by the two atoms' covalent radii, and any within the sum of those radii.

F1-1, one ordering of polymorph F1, has 60 atoms in the cell that was calculated.
Its relaxation, from the learned potential's structure, with the volume in Å³/atom, the pressure in GPa, the largest force in eV/Å and the energy in meV/atom above the last step's:
30.349 +0.50 0.123 -1.52
30.859 +0.18 0.155 -1.71
30.863 -0.07 0.123 -2.13
30.654 -0.05 0.129 -1.68
30.555 +0.06 0.231 -1.87
30.151 +0.45 0.369 0.00
The relaxation didn't finish. Its last structure:
P-1; a 6.743, b 15.455, c 18.135, α 93.2, β 97.9, γ 97.3
Gd 2i 0.721 0.200 0.621
Gd 2i 0.773 0.300 0.381
Ho 2i 0.517 0.157 0.135
Ho 2i 0.772 0.411 0.136
Sc 2i 0.968 0.338 0.862
Sc 2i 0.725 0.095 0.861
Sn 2i 0.559 0.049 0.386
Sn 2i 0.940 0.450 0.614
Br 2i 0.836 0.068 0.729
Br 2i 0.336 0.427 0.902
Br 2i 0.428 0.203 0.274
Br 2i 0.141 0.053 0.098
Br 2i 0.329 0.122 0.635
Br 2i 0.488 0.217 0.469
Br 2i 0.366 0.001 0.816
Br 2i 0.148 0.512 0.184
Br 2i 0.617 0.121 0.995
Br 2i 0.777 0.044 0.533
Br 2i 0.930 0.140 0.359
Br 2i 0.063 0.297 0.730
Br 2i 0.083 0.189 0.910
Br 2i 0.657 0.433 0.274
Br 2i 0.396 0.313 0.088
Br 2i 0.565 0.360 0.640
Br 2i 0.724 0.457 0.469
Br 2i 0.603 0.245 0.820
Br 2i 0.900 0.253 0.177
Br 2i 0.871 0.379 0.995
Br 2i 0.008 0.282 0.532
Br 2i 0.165 0.377 0.364
Gd has 7 Br at 2.82–3.02 Å; Ho has 6 Br at 2.75–2.81 Å; Sc has 6 Br at 2.63–2.68 Å; Sn has 6 or 7 Br at 2.83–3.40 Å (uncounted ones from 3.41).
By those neighbours, the Gd polyhedra share edges with one another and form isolated groups; the Ho polyhedra share edges with one another and form isolated groups; the Sc polyhedra share edges with one another and form isolated groups; the Sn polyhedra share edges with one another and form isolated groups. All the bonds between cations and anions together form sheets.

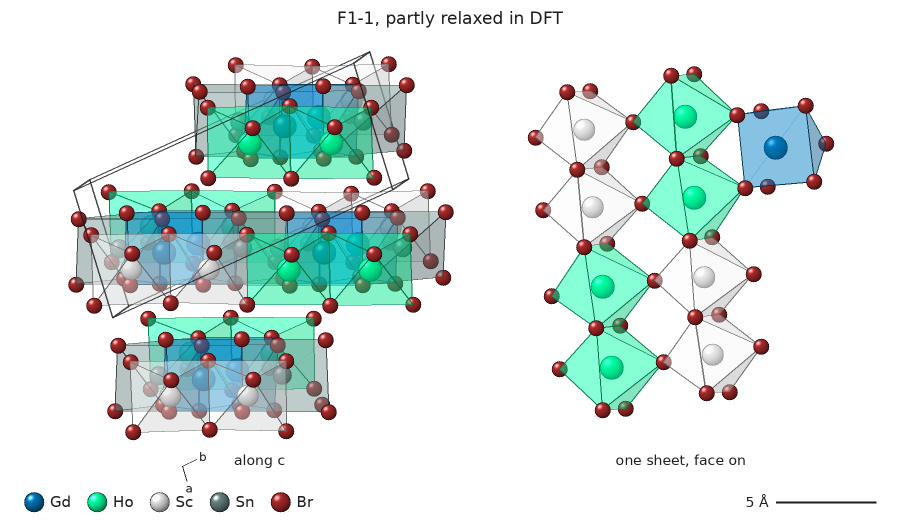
F1-1, partly relaxed in DFT, seen along c (left) and as part of one sheet, face on (right), with its conventional cell outlined. Polyhedra are drawn round Gd, Ho, Sc and Sn.

F1-1378, an ordering of polymorph F1, has 60 atoms in the cell that was calculated.
Its relaxation, from the learned potential's structure, with the volume in Å³/atom, the pressure in GPa, the largest force in eV/Å and the energy in meV/atom above the last step's:
30.465 -0.01 1.926 +52.49
29.980 +0.32 1.953 +52.84
30.462 +0.04 1.315 +25.34
30.022 +0.38 0.744 +11.35
30.378 +0.13 0.481 +5.28
30.322 +0.17 0.318 +0.76
30.524 +0.03 0.786 +1.22
30.493 -0.01 0.204 -0.22
30.552 -0.02 0.361 +0.14
30.506 +0.03 0.358 -0.08
30.451 +0.07 0.453 0.00
The relaxation didn't finish. Its last structure:
P1; a 6.700, b 15.336, c 18.176, α 93.2, β 98.2, γ 97.1
Gd 0.980 0.449 0.628
Gd 0.021 0.550 0.376
Gd 0.253 0.909 0.135
Gd 0.532 0.049 0.378
Ho 0.778 0.302 0.383
Ho 0.224 0.700 0.619
Ho 0.987 0.338 0.864
Ho 0.475 0.950 0.618
Sc 0.776 0.409 0.136
Sc 0.006 0.657 0.144
Sc 0.727 0.085 0.857
Sc 0.478 0.842 0.861
Sn 0.236 0.594 0.869
Sn 0.284 0.799 0.378
Sn 0.711 0.199 0.623
Sn 0.520 0.161 0.130
Br 0.113 0.316 0.724
Br 0.634 0.703 0.899
Br 0.673 0.438 0.279
Br 0.412 0.334 0.098
Br 0.582 0.371 0.633
Br 0.736 0.461 0.468
Br 0.616 0.235 0.804
Br 0.364 0.751 0.197
Br 0.884 0.379 0.003
Br 0.022 0.296 0.532
Br 0.163 0.383 0.367
Br 0.339 0.564 0.717
Br 0.366 0.427 0.908
Br 0.884 0.683 0.278
Br 0.649 0.560 0.100
Br 0.841 0.618 0.638
Br 0.977 0.704 0.471
Br 0.848 0.485 0.804
Br 0.131 0.510 0.196
Br 0.134 0.626 0.020
Br 0.259 0.538 0.533
Br 0.415 0.627 0.368
Br 0.570 0.807 0.719
Br 0.098 0.173 0.894
Br 0.167 0.962 0.279
Br 0.867 0.804 0.104
Br 0.087 0.863 0.629
Br 0.246 0.968 0.469
Br 0.123 0.761 0.809
Br 0.917 0.270 0.186
Br 0.376 0.875 0.995
Br 0.510 0.786 0.533
Br 0.678 0.885 0.365
Br 0.820 0.036 0.721
Br 0.845 0.936 0.900
Br 0.438 0.201 0.285
Br 0.115 0.062 0.088
Br 0.320 0.107 0.636
Br 0.494 0.212 0.469
Br 0.363 0.992 0.809
Br 0.638 0.999 0.195
Br 0.618 0.128 0.981
Br 0.761 0.030 0.531
Br 0.924 0.141 0.368
Gd has 6 or 7 Br at 2.75–3.16 Å; Ho has 6 or 7 Br at 2.72–3.01 Å; Sc has 6 Br at 2.54–2.81 Å; Sn has 6 or 7 Br at 2.85–3.30 Å.
By those neighbours, the Gd polyhedra share corners and edges with one another and form isolated groups; the Ho polyhedra share faces with one another and form isolated groups; the Sc polyhedra share edges with one another and form isolated groups; no two Sn share an anion. All the bonds between cations and anions together form sheets.

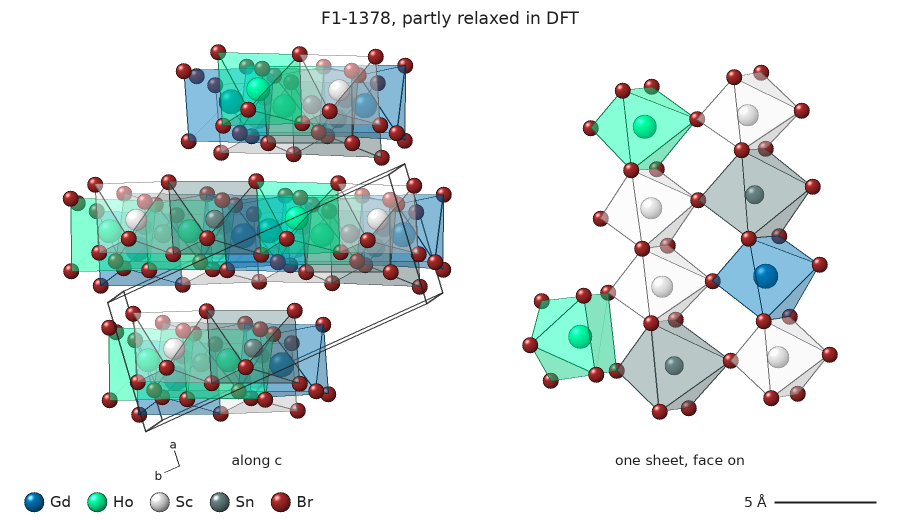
F1-1378, partly relaxed in DFT, seen along c (left) and as part of one sheet, face on (right), with its conventional cell outlined. Polyhedra are drawn round Gd, Ho, Sc and Sn.

F1-156, an ordering of polymorph F1, has 60 atoms in the cell that was calculated.
Its relaxation, from the learned potential's structure, with the volume in Å³/atom, the pressure in GPa, the largest force in eV/Å and the energy in meV/atom above the last step's:
30.465 +0.12 1.554 +53.33
30.964 -0.17 1.546 +53.45
30.393 +0.21 0.907 +24.12
30.497 +0.17 0.769 +10.29
30.486 +0.24 0.289 +2.28
30.829 +0.01 0.376 +1.17
30.519 +0.17 0.426 +1.20
30.550 +0.10 0.234 +0.37
30.550 +0.11 0.243 +0.37
31.048 -0.20 0.276 +0.50
30.854 -0.06 0.143 -0.41
30.696 +0.03 0.170 +0.12
30.670 +0.03 0.308 -0.28
30.487 +0.14 0.329 0.00
The relaxation didn't finish. Its last structure:
P1; a 6.735, b 15.469, c 18.136, α 93.1, β 98.0, γ 97.2
Gd 0.971 0.449 0.622
Gd 0.775 0.301 0.382
Gd 0.277 0.801 0.380
Gd 0.483 0.841 0.865
Ho 0.772 0.408 0.135
Ho 0.026 0.662 0.135
Ho 0.472 0.950 0.618
Ho 0.520 0.156 0.134
Sc 0.222 0.585 0.861
Sc 0.976 0.341 0.861
Sc 0.273 0.909 0.140
Sc 0.729 0.094 0.860
Sn 0.199 0.704 0.614
Sn 0.053 0.546 0.388
Sn 0.695 0.203 0.615
Sn 0.554 0.046 0.387
Br 0.088 0.316 0.729
Br 0.590 0.675 0.902
Br 0.658 0.433 0.274
Br 0.393 0.311 0.088
Br 0.580 0.372 0.641
Br 0.727 0.456 0.470
Br 0.615 0.245 0.816
Br 0.404 0.760 0.181
Br 0.871 0.375 0.994
Br 0.022 0.294 0.533
Br 0.165 0.378 0.361
Br 0.317 0.546 0.729
Br 0.336 0.436 0.907
Br 0.932 0.704 0.275
Br 0.645 0.566 0.095
Br 0.818 0.610 0.635
Br 0.987 0.720 0.470
Br 0.857 0.492 0.818
Br 0.148 0.506 0.183
Br 0.125 0.624 0.995
Br 0.263 0.531 0.534
Br 0.432 0.641 0.366
Br 0.600 0.821 0.723
Br 0.092 0.189 0.900
Br 0.161 0.933 0.271
Br 0.911 0.819 0.089
Br 0.093 0.874 0.643
Br 0.226 0.956 0.469
Br 0.103 0.735 0.816
Br 0.902 0.252 0.180
Br 0.378 0.877 0.006
Br 0.522 0.796 0.532
Br 0.668 0.878 0.361
Br 0.811 0.049 0.727
Br 0.861 0.948 0.908
Br 0.432 0.203 0.274
Br 0.143 0.056 0.098
Br 0.317 0.107 0.634
Br 0.485 0.218 0.469
Br 0.362 0.004 0.822
Br 0.635 0.000 0.185
Br 0.631 0.126 0.995
Br 0.762 0.030 0.533
Br 0.933 0.141 0.367
Gd has 6 or 7 Br at 2.80–3.03 Å; Ho has 6 or 7 Br at 2.76–3.01 Å; Sc has 6 Br at 2.62–2.68 Å; Sn has 7 Br at 2.84–3.40 Å.
By those neighbours, the Gd polyhedra share edges with one another and form isolated groups; the Ho polyhedra share edges with one another and form isolated groups; the Sc polyhedra share edges with one another and form isolated groups; the Sn polyhedra share edges with one another and form isolated groups. All the bonds between cations and anions together form sheets.

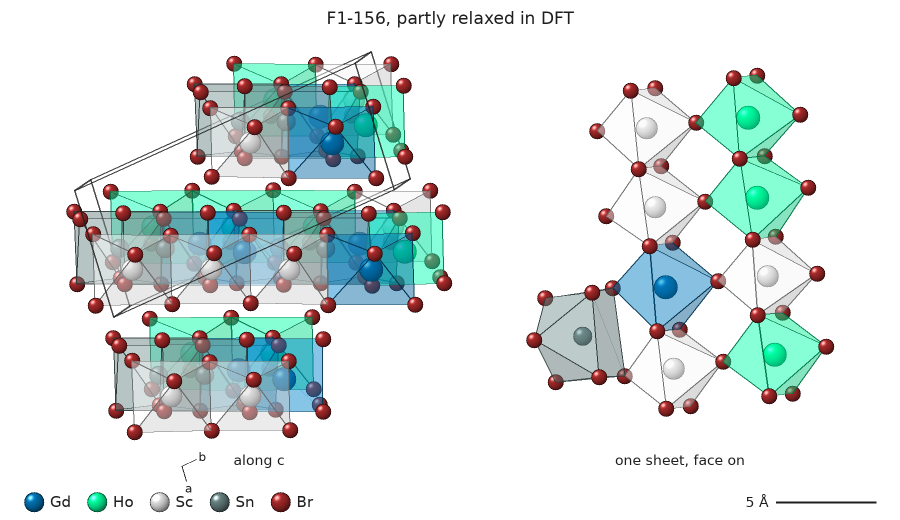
F1-156, partly relaxed in DFT, seen along c (left) and as part of one sheet, face on (right), with its conventional cell outlined. Polyhedra are drawn round Gd, Ho, Sc and Sn.

F1-927, an ordering of polymorph F1, has 60 atoms in the cell that was calculated.
Its relaxation, from the learned potential's structure, with the volume in Å³/atom, the pressure in GPa, the largest force in eV/Å and the energy in meV/atom above the last step's:
30.465 +0.07 1.463 +55.50
30.955 -0.21 1.457 +55.69
30.405 +0.14 1.162 +32.89
30.540 +0.09 0.749 +14.97
30.425 +0.17 0.526 +5.35
30.510 +0.15 0.285 +1.05
30.508 +0.14 0.350 +0.40
30.610 +0.03 0.368 -0.09
30.642 -0.04 0.304 -0.10
30.642 -0.03 0.335 -0.10
31.143 -0.32 0.380 +0.32
30.591 +0.07 0.078 -0.69
30.560 +0.09 0.222 -0.09
30.628 +0.02 0.135 -0.64
30.662 -0.03 0.320 0.00
The relaxation didn't finish. Its last structure:
P1; a 6.704, b 15.450, c 18.095, α 93.2, β 98.3, γ 97.0
Gd 0.779 0.302 0.379
Gd 0.225 0.589 0.869
Gd 0.480 0.952 0.621
Gd 0.528 0.050 0.379
Ho 0.976 0.449 0.622
Ho 0.777 0.407 0.131
Ho 0.019 0.551 0.383
Ho 0.501 0.843 0.862
Sc 0.006 0.658 0.143
Sc 0.983 0.336 0.860
Sc 0.738 0.092 0.863
Sc 0.528 0.157 0.132
Sn 0.190 0.701 0.615
Sn 0.299 0.801 0.383
Sn 0.255 0.910 0.139
Sn 0.705 0.202 0.619
Br 0.092 0.316 0.727
Br 0.621 0.683 0.899
Br 0.672 0.441 0.277
Br 0.398 0.309 0.096
Br 0.588 0.372 0.635
Br 0.729 0.461 0.466
Br 0.620 0.242 0.814
Br 0.360 0.743 0.196
Br 0.880 0.367 0.995
Br 0.022 0.297 0.531
Br 0.163 0.389 0.361
Br 0.315 0.541 0.725
Br 0.343 0.425 0.910
Br 0.885 0.670 0.277
Br 0.645 0.561 0.091
Br 0.815 0.604 0.639
Br 0.963 0.704 0.468
Br 0.843 0.483 0.821
Br 0.146 0.506 0.183
Br 0.123 0.630 0.008
Br 0.248 0.530 0.531
Br 0.404 0.625 0.369
Br 0.609 0.818 0.720
Br 0.104 0.186 0.899
Br 0.173 0.970 0.281
Br 0.858 0.798 0.106
Br 0.087 0.874 0.634
Br 0.246 0.971 0.470
Br 0.118 0.746 0.809
Br 0.894 0.253 0.186
Br 0.382 0.873 0.993
Br 0.518 0.794 0.529
Br 0.677 0.890 0.357
Br 0.830 0.051 0.728
Br 0.874 0.948 0.909
Br 0.438 0.198 0.275
Br 0.165 0.083 0.092
Br 0.323 0.114 0.637
Br 0.485 0.214 0.464
Br 0.375 0.001 0.814
Br 0.658 0.019 0.185
Br 0.635 0.129 0.997
Br 0.765 0.034 0.531
Br 0.923 0.140 0.369
Gd has 6 or 7 Br at 2.78–3.10 Å; Ho has 6 or 7 Br at 2.65–3.08 Å; Sc has 6 Br at 2.55–2.80 Å; Sn has 6 or 7 Br at 2.82–3.41 Å (uncounted ones from 3.48).
By those neighbours, the Gd polyhedra share edges and faces with one another and form isolated groups; the Ho polyhedra share corners and edges with one another and form isolated groups; the Sc polyhedra share corners and edges with one another and form isolated groups; the Sn polyhedra share corners and edges with one another and form isolated groups. All the bonds between cations and anions together form sheets.

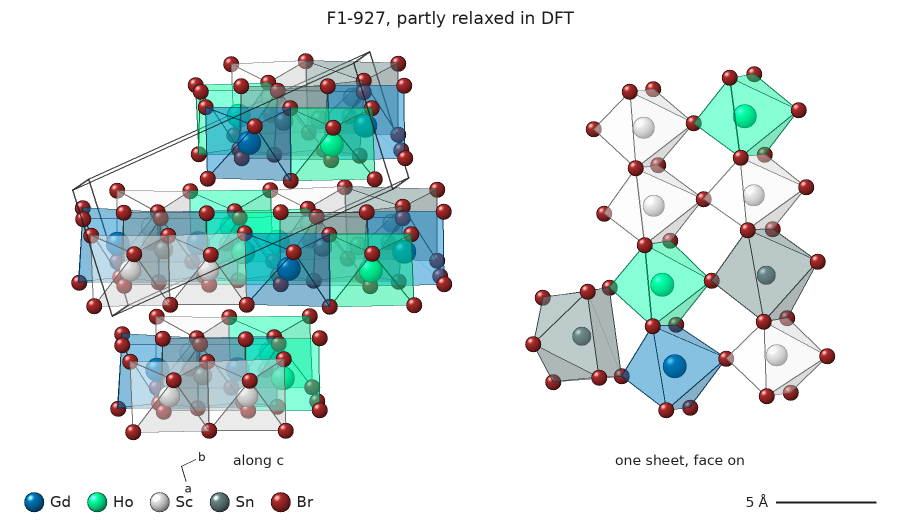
F1-927, partly relaxed in DFT, seen along c (left) and as part of one sheet, face on (right), with its conventional cell outlined. Polyhedra are drawn round Gd, Ho, Sc and Sn.

